# The orderings of Sr2CdSi6Pb3O18 on framework F1

The nominal charges in Sr2CdSi6Pb3O18 are Sr +2, Cd +2, Si +4, Pb +2 and O -2. This lists ways in which its elements can be arranged on one framework, each relaxed, atoms and cell together. These energies come from a learned interatomic potential, not from DFT, and are for static structures at zero pressure.

Framework F1 was taken from state S1. In its cell of 60 atoms, Sr, Cd and Pb share sites, which gives 13860 arrangements. With the shared sites taken as alike it has space group P-1, and 4 symmetry operations map the cell on itself. Symmetry leaves 3510 distinct ones, and all were relaxed.

The mean cell, in Å and degrees: a 8.413, b 9.707, c 10.988, α 107.6, β 89.9, γ 102.6
Its other atoms, in fractional coordinates:
Si 0.502 0.707 0.970
Si 0.846 0.703 0.980
Si 0.752 0.978 0.983
Si 0.248 0.022 0.019
Si 0.996 0.292 0.529
Si 0.653 0.296 0.520
Si 0.005 0.706 0.466
Si 0.348 0.704 0.480
Si 0.252 0.979 0.484
Si 0.749 0.022 0.517
Si 0.497 0.294 0.031
Si 0.153 0.297 0.021
O 0.156 0.620 0.431
O 0.846 0.379 0.564
O 0.337 0.609 0.888
O 0.782 0.084 0.896
O 0.964 0.599 0.910
O 0.662 0.391 0.112
O 0.975 0.739 0.616
O 0.533 0.397 0.591
O 0.069 0.864 0.436
O 0.933 0.135 0.562
O 0.873 0.858 0.942
O 0.232 0.943 0.866
O 0.622 0.263 0.368
O 0.526 0.259 0.881
O 0.878 0.739 0.132
O 0.216 0.917 0.106
O 0.768 0.056 0.135
O 0.627 0.140 0.556
O 0.653 0.620 0.936
O 0.346 0.380 0.065
O 0.842 0.608 0.383
O 0.283 0.086 0.397
O 0.469 0.604 0.411
O 0.162 0.390 0.609
O 0.473 0.740 0.120
O 0.035 0.400 0.093
O 0.567 0.864 0.938
O 0.432 0.136 0.063
O 0.374 0.862 0.445
O 0.733 0.943 0.364
O 0.118 0.263 0.870
O 0.023 0.257 0.379
O 0.376 0.736 0.631
O 0.717 0.916 0.604
O 0.266 0.057 0.636
O 0.127 0.141 0.057
The shared sites:
1 0.331 0.336 0.406
2 0.168 0.665 0.098
3 0.017 0.004 0.747
4 0.982 0.996 0.253
5 0.151 0.656 0.746
6 0.849 0.345 0.255
7 0.832 0.337 0.908
8 0.670 0.665 0.594
9 0.519 0.004 0.247
10 0.483 0.996 0.754
11 0.653 0.654 0.243
12 0.348 0.346 0.755

Each line gives the elements on the shared sites in that order, the space group before relaxing if it isn't P1, the number of arrangements that symmetry makes the same as this one, the relaxed volume in Å³/atom, and the energy in meV per atom above the lowest state of Sr2CdSi6Pb3O18 that the search found. These are the 100 lowest of the 3510, in no order.

Pb Pb Pb Cd Pb Sr Pb Pb Sr Sr Sr Cd, ×4, 13.90, +8.4
Pb Pb Sr Cd Pb Sr Pb Pb Sr Pb Sr Cd, ×4, 13.89, +8.7
Pb Pb Sr Pb Pb Cd Sr Pb Pb Sr Cd Sr, ×4, 13.79, +7.8
Pb Pb Sr Pb Sr Pb Sr Pb Pb Sr Cd Cd, ×4, 13.74, +6.9
Pb Pb Sr Pb Cd Sr Pb Pb Pb Sr Sr Cd, P-1, ×2, 13.79, +2.9
Sr Pb Sr Pb Pb Cd Pb Pb Sr Pb Cd Sr, ×4, 13.73, +8.6
Sr Pb Pb Pb Pb Cd Pb Pb Sr Sr Cd Sr, ×4, 13.74, +8.6
Pb Pb Sr Pb Sr Cd Pb Pb Pb Sr Cd Sr, P-1, ×2, 13.80, +2.6
Pb Pb Sr Sr Pb Cd Pb Pb Pb Sr Sr Cd, ×4, 13.77, +4.1
Sr Pb Pb Pb Cd Cd Pb Pb Pb Sr Sr Sr, ×4, 13.75, +6.5
Pb Pb Sr Pb Cd Pb Pb Pb Sr Sr Sr Cd, ×4, 13.78, +2.4
Pb Pb Sr Pb Pb Sr Pb Pb Sr Sr Cd Cd, ×4, 13.79, +1.3
Sr Pb Sr Pb Cd Cd Pb Pb Pb Pb Sr Sr, ×4, 13.76, +6.5
Pb Sr Sr Sr Pb Cd Pb Pb Pb Pb Cd Sr, ×4, 13.74, +8.5
Pb Pb Sr Sr Pb Cd Pb Pb Sr Sr Cd Pb, P-1, ×2, 13.75, +2.4
Pb Pb Sr Cd Pb Sr Pb Pb Sr Sr Pb Cd, ×4, 13.77, +8.1
Pb Pb Pb Sr Pb Cd Sr Pb Pb Sr Cd Sr, ×4, 13.78, +7.4
Pb Pb Cd Sr Pb Sr Pb Pb Pb Sr Cd Sr, ×4, 13.89, +8.7
Pb Pb Sr Sr Pb Cd Sr Pb Pb Pb Cd Sr, ×4, 13.78, +7.5
Pb Pb Sr Sr Cd Cd Sr Pb Pb Pb Sr Pb, ×4, 13.76, +9.1
Pb Pb Sr Pb Cd Pb Sr Pb Cd Sr Sr Pb, ×4, 13.75, +9.0
Pb Pb Sr Pb Cd Pb Pb Pb Sr Sr Cd Sr, ×4, 13.76, +4.2
Pb Sr Sr Pb Cd Pb Pb Pb Sr Sr Pb Cd, ×4, 13.74, +9.2
Pb Pb Sr Pb Cd Sr Pb Pb Cd Sr Pb Sr, ×4, 13.84, +9.2
Pb Pb Sr Pb Cd Cd Pb Pb Sr Sr Pb Sr, ×4, 13.78, +1.6
Pb Pb Pb Pb Cd Sr Sr Pb Pb Sr Sr Cd, ×4, 13.74, +8.6
Pb Pb Sr Pb Sr Cd Sr Pb Pb Pb Cd Sr, ×4, 13.80, +8.1
Pb Pb Pb Pb Sr Cd Sr Pb Pb Sr Cd Sr, ×4, 13.79, +8.3
Pb Pb Sr Pb Cd Sr Sr Pb Pb Pb Sr Cd, ×4, 13.75, +8.4
Pb Pb Sr Pb Pb Cd Sr Pb Sr Sr Cd Pb, ×4, 13.77, +7.5
Pb Pb Sr Pb Cd Pb Sr Pb Sr Sr Pb Cd, ×4, 13.70, +9.1
Pb Pb Pb Sr Cd Sr Pb Pb Pb Sr Cd Sr, ×2, 13.80, +3.8
Pb Pb Sr Pb Cd Cd Pb Pb Sr Pb Sr Sr, ×4, 13.81, +0.2
Pb Pb Sr Pb Cd Sr Sr Pb Pb Sr Pb Cd, ×4, 13.72, +9.2
Pb Pb Pb Pb Cd Cd Pb Pb Sr Sr Sr Sr, P-1, ×2, 13.80, +0.3
Pb Pb Sr Sr Pb Cd Pb Pb Pb Cd Sr Sr, ×4, 13.90, +8.9
Pb Pb Sr Pb Pb Sr Sr Pb Sr Pb Cd Cd, ×4, 13.77, +6.2
Pb Pb Sr Pb Cd Pb Sr Pb Sr Pb Sr Cd, ×4, 13.74, +8.5
Pb Pb Pb Pb Pb Sr Sr Pb Sr Sr Cd Cd, ×4, 13.77, +5.8
Pb Pb Sr Sr Pb Cd Pb Pb Pb Sr Cd Sr, ×4, 13.79, +1.6
Pb Pb Sr Pb Cd Sr Pb Pb Pb Sr Cd Sr, ×4, 13.78, +5.0
Pb Pb Pb Pb Cd Sr Pb Pb Cd Sr Sr Sr, ×4, 13.90, +7.9
Pb Sr Pb Pb Pb Sr Pb Pb Sr Sr Cd Cd, ×4, 13.75, +6.2
Pb Pb Sr Sr Pb Pb Sr Pb Pb Sr Cd Cd, ×4, 13.74, +6.7
Pb Sr Sr Pb Pb Sr Pb Pb Sr Pb Cd Cd, ×4, 13.74, +6.3
Pb Pb Sr Pb Cd Sr Pb Pb Cd Pb Sr Sr, ×4, 13.90, +8.2
Pb Pb Sr Pb Cd Sr Pb Pb Sr Sr Pb Cd, ×4, 13.77, +2.4
Pb Pb Sr Pb Sr Sr Sr Pb Pb Pb Cd Cd, ×4, 13.76, +5.9
Pb Pb Pb Pb Sr Sr Sr Pb Pb Sr Cd Cd, ×4, 13.76, +5.9
Pb Pb Sr Sr Pb Cd Pb Pb Sr Sr Pb Cd, ×2, 13.66, +3.9
Pb Pb Sr Pb Cd Cd Sr Pb Pb Pb Sr Sr, ×4, 13.77, +9.2
Pb Pb Sr Cd Pb Pb Pb Pb Sr Sr Sr Cd, ×4, 13.85, +8.4
Sr Pb Pb Sr Pb Cd Pb Pb Pb Sr Cd Sr, ×4, 13.73, +8.7
Pb Pb Sr Pb Pb Cd Pb Pb Sr Sr Sr Cd, ×4, 13.76, +4.5
Pb Pb Sr Sr Pb Pb Pb Pb Sr Sr Cd Cd, P-1, ×2, 13.76, +2.1
Pb Pb Sr Sr Pb Sr Pb Pb Pb Sr Cd Cd, ×4, 13.78, +1.5
Pb Sr Pb Pb Pb Cd Pb Pb Sr Sr Cd Sr, ×4, 13.73, +8.7
Pb Pb Sr Cd Pb Sr Pb Pb Pb Sr Sr Cd, ×4, 13.84, +7.6
Pb Sr Sr Pb Pb Cd Pb Pb Sr Pb Cd Sr, ×4, 13.73, +8.7
Pb Pb Sr Pb Cd Sr Pb Pb Sr Pb Sr Cd, ×4, 13.82, +1.2
Pb Pb Pb Pb Cd Sr Pb Pb Sr Sr Sr Cd, ×4, 13.82, +1.2
Pb Pb Sr Pb Pb Cd Sr Pb Sr Pb Cd Sr, ×4, 13.79, +7.7
Pb Pb Cd Pb Pb Sr Pb Pb Sr Sr Cd Sr, ×4, 13.89, +8.9
Pb Pb Pb Pb Pb Cd Sr Pb Sr Sr Cd Sr, ×4, 13.79, +7.6
Pb Pb Sr Pb Sr Cd Sr Pb Pb Sr Cd Pb, ×4, 13.77, +8.3
Pb Pb Sr Pb Cd Pb Sr Pb Pb Sr Sr Cd, ×4, 13.72, +9.1
Pb Pb Sr Pb Pb Sr Sr Pb Pb Sr Cd Cd, ×4, 13.76, +6.6
Pb Pb Sr Pb Cd Cd Pb Pb Pb Sr Sr Sr, ×4, 13.79, +1.8
Pb Pb Pb Pb Cd Sr Sr Pb Sr Sr Pb Cd, ×4, 13.73, +8.8
Sr Pb Sr Pb Cd Pb Pb Pb Sr Pb Sr Cd, ×4, 13.77, +8.0
Sr Pb Pb Pb Pb Sr Pb Pb Sr Sr Cd Cd, ×4, 13.75, +9.3
Sr Pb Pb Pb Cd Pb Pb Pb Sr Sr Sr Cd, ×4, 13.78, +7.8
Pb Pb Sr Sr Cd Pb Pb Pb Pb Sr Cd Sr, ×4, 13.77, +4.7
Pb Pb Sr Sr Pb Cd Sr Pb Pb Sr Cd Pb, ×4, 13.76, +7.4
Pb Pb Sr Sr Cd Cd Pb Pb Pb Sr Pb Sr, ×4, 13.79, +1.4
Pb Sr Sr Pb Pb Sr Pb Pb Pb Sr Cd Cd, ×4, 13.72, +8.6
Pb Pb Pb Pb Cd Sr Pb Pb Sr Sr Cd Sr, ×4, 13.80, +3.4
Pb Sr Sr Pb Cd Sr Pb Pb Sr Pb Pb Cd, ×4, 13.77, +8.1
Pb Sr Pb Pb Cd Sr Pb Pb Sr Sr Pb Cd, ×4, 13.77, +8.3
Pb Pb Pb Sr Cd Cd Pb Sr Sr Pb Sr Pb, ×4, 13.73, +8.4
Pb Pb Sr Sr Cd Pb Sr Pb Pb Sr Pb Cd, ×4, 13.71, +9.1
Pb Pb Sr Pb Cd Sr Pb Pb Sr Pb Cd Sr, ×2, 13.80, +3.1
Pb Pb Sr Sr Cd Cd Pb Pb Pb Pb Sr Sr, P-1, ×2, 13.82, 0.0
Pb Pb Pb Sr Pb Sr Sr Pb Pb Sr Cd Cd, ×4, 13.77, +6.0
Pb Pb Sr Pb Cd Pb Sr Pb Sr Sr Cd Pb, ×4, 13.67, +8.6
Pb Pb Sr Sr Cd Cd Pb Sr Sr Pb Pb Pb, ×4, 13.72, +7.7
Pb Pb Sr Pb Cd Pb Pb Pb Cd Sr Sr Sr, ×4, 13.83, +8.7
Pb Pb Sr Pb Pb Cd Pb Pb Sr Cd Sr Sr, ×4, 13.89, +8.8
Pb Pb Sr Sr Pb Sr Sr Pb Pb Pb Cd Cd, ×4, 13.76, +6.0
Pb Pb Pb Sr Cd Cd Pb Sr Sr Sr Pb Pb, ×4, 13.72, +7.8
Sr Pb Pb Pb Cd Sr Pb Pb Pb Sr Sr Cd, ×4, 13.77, +8.6
Sr Pb Sr Pb Sr Cd Pb Pb Pb Pb Cd Sr, ×4, 13.75, +9.4
Sr Pb Pb Pb Sr Cd Pb Pb Pb Sr Cd Sr, ×4, 13.75, +9.3
Pb Pb Sr Pb Pb Cd Pb Pb Sr Sr Cd Sr, ×4, 13.79, +1.7
Pb Pb Sr Sr Cd Pb Pb Pb Cd Sr Pb Sr, ×4, 13.83, +9.3
Sr Pb Sr Pb Cd Sr Pb Pb Pb Pb Sr Cd, ×4, 13.78, +8.8
Pb Sr Sr Sr Pb Sr Pb Pb Pb Pb Cd Cd, ×4, 13.74, +6.2
Sr Pb Sr Pb Cd Pb Pb Pb Sr Sr Pb Cd, ×4, 13.74, +9.1
Pb Sr Pb Sr Pb Sr Pb Pb Pb Sr Cd Cd, ×4, 13.75, +6.3
Pb Pb Sr Pb Pb Pb Sr Pb Sr Sr Cd Cd, ×4, 13.74, +6.6

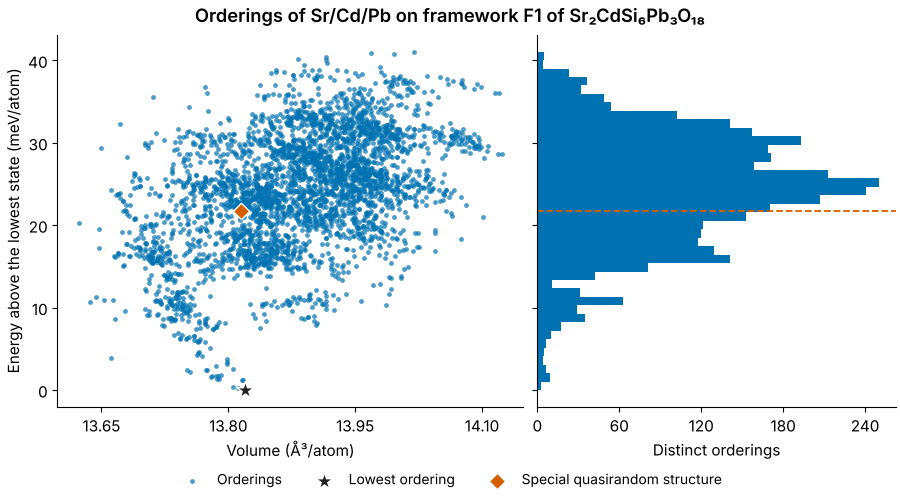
The 3,510 distinct orderings of Sr/Cd/Pb in the 60-atom cell of framework F1 lie from 0.0 to +41.1 meV/atom once relaxed. The special quasirandom structure lies at +21.7. The mean over all arrangements is +24.2.
